# Inelastic neutron scattering: YScAl16Hg2O28, polymorph F1

The nominal charges in YScAl16Hg2O28 are Y +3, Sc +3, Al +3, Hg +1 and O -2.

The phonons here are calculated in the learned interatomic potential that was used for the structure search.

A neutron that creates a phonon loses that phonon's energy, so the scattering at each momentum transfer Q maps the spectrum. For one mode of angular frequency ω and eigenvector e, the strength is |Σ b·exp(−Q·U·Q/2)·(Q·e)/√m|²·(n + 1)·ħ/(2ω). Σ runs over the primitive cell's N atoms, b is the natural element's coherent scattering length in pymatgen's table, U the atom's mean square displacement, m its mass and n the mode's occupation. The dynamical matrix is taken at Q with the atoms' positions in its phases, so e already holds the phase factor through which the atoms interfere. S(Q, E) is the sum of the strengths in an energy bin, averaged over the directions of Q, and divided by N and by the bin's width. Modes under 0.1 THz are left out.

Polymorph F1's values are those of ordering F1-1 (P1, 48 atoms) alone. It stands for 100% of the weight at 300 K, which is its own and that of any other orderings that weren't calculated and are assigned to it. It is periodic, so disorder among the sites isn't included.

## Polymorph F1

The phonons are the learned potential's, from a supercell of 3552 atoms. In each of 40 shells of Q, 0.25 1/Å thick, 100 vectors were drawn at random. The table gives S(Q, E) in thousandths of fm² per meV and atom, averaged over ranges of Q in 1/Å. Empty rows are skipped. Below the optical modes the scattering comes from few of the vectors, and is the least sure. Warming fills the low modes, but its thermal factor also weakens every one-phonon line, so the warm spectrum can lie under the cold one at high energies.

| Energy (meV) | 20 K, Q 0 to 2 | 20 K, Q 2 to 4 | 20 K, Q 4 to 6 | 20 K, Q 6 to 8 | 20 K, Q 8 to 10 | 300 K, Q 2 to 10 |
| --- | --- | --- | --- | --- | --- | --- |
| 0.0 to 2.6 | 0.1 | 0.5 | 2.5 | 5.4 | 15.5 | 40.2 |
| 2.6 to 5.2 | 2.8 | 18.9 | 49.1 | 96.2 | 140.0 | 225.2 |
| 5.2 to 7.8 | 2.2 | 22.0 | 58.5 | 109.1 | 157.9 | 210.9 |
| 7.8 to 10.4 | 0.7 | 7.9 | 22.8 | 37.9 | 59.7 | 73.4 |
| 10.4 to 13.0 | 0.9 | 9.4 | 25.2 | 47.6 | 76.2 | 84.7 |
| 13.0 to 15.6 | 0.6 | 6.3 | 19.9 | 35.8 | 49.5 | 53.4 |
| 15.6 to 18.2 | 0.7 | 8.1 | 23.3 | 41.9 | 63.1 | 58.7 |
| 18.2 to 20.9 | 0.8 | 9.1 | 25.3 | 47.2 | 65.6 | 57.3 |
| 20.9 to 23.5 | 0.8 | 9.2 | 27.6 | 49.8 | 67.9 | 54.4 |
| 23.5 to 26.1 | 0.8 | 8.8 | 24.3 | 43.3 | 63.3 | 46.6 |
| 26.1 to 28.7 | 0.7 | 8.7 | 25.9 | 44.8 | 64.4 | 46.3 |
| 28.7 to 31.3 | 0.6 | 8.1 | 23.3 | 42.0 | 58.3 | 40.5 |
| 31.3 to 33.9 | 0.7 | 8.5 | 24.1 | 43.0 | 59.0 | 40.0 |
| 33.9 to 36.5 | 0.8 | 8.6 | 24.0 | 45.6 | 62.1 | 40.1 |
| 36.5 to 39.1 | 0.8 | 8.6 | 23.5 | 44.3 | 62.9 | 38.4 |
| 39.1 to 41.7 | 0.8 | 8.4 | 22.7 | 41.1 | 58.7 | 35.2 |
| 41.7 to 44.3 | 0.8 | 7.6 | 20.2 | 38.6 | 53.6 | 31.6 |
| 44.3 to 46.9 | 0.7 | 7.3 | 19.0 | 35.5 | 51.5 | 29.5 |
| 46.9 to 49.5 | 0.7 | 7.7 | 19.1 | 35.1 | 52.3 | 29.3 |
| 49.5 to 52.1 | 0.6 | 6.3 | 16.1 | 29.6 | 43.5 | 24.2 |
| 52.1 to 54.7 | 0.6 | 6.0 | 15.8 | 29.2 | 43.8 | 23.8 |
| 54.7 to 57.3 | 0.6 | 5.7 | 14.8 | 25.4 | 39.9 | 21.2 |
| 57.3 to 60.0 | 0.6 | 5.4 | 14.2 | 25.0 | 38.3 | 20.1 |
| 60.0 to 62.6 | 0.8 | 6.1 | 16.1 | 29.0 | 45.4 | 23.1 |
| 62.6 to 65.2 | 0.8 | 5.2 | 13.9 | 24.2 | 38.2 | 19.4 |
| 65.2 to 67.8 | 0.8 | 5.1 | 13.0 | 22.7 | 37.0 | 18.4 |
| 67.8 to 70.4 | 0.8 | 4.7 | 12.6 | 21.9 | 35.0 | 17.5 |
| 70.4 to 73.0 | 0.7 | 4.2 | 10.9 | 19.5 | 30.5 | 15.3 |
| 73.0 to 75.6 | 0.8 | 4.4 | 11.4 | 21.1 | 34.0 | 16.6 |
| 75.6 to 78.2 | 0.7 | 4.0 | 10.0 | 18.6 | 30.3 | 14.7 |
| 78.2 to 80.8 | 0.5 | 2.9 | 7.6 | 13.8 | 22.9 | 11.0 |
| 80.8 to 83.4 | 0.9 | 4.3 | 11.3 | 20.4 | 34.2 | 16.3 |
| 83.4 to 86.0 | 1.0 | 4.5 | 11.0 | 19.7 | 32.7 | 15.6 |
| 86.0 to 88.6 | 0.7 | 3.2 | 8.3 | 15.8 | 25.7 | 12.0 |
| 88.6 to 91.2 | 1.0 | 4.8 | 12.0 | 22.0 | 33.9 | 16.5 |
| 91.2 to 93.8 | 0.7 | 2.9 | 7.3 | 14.2 | 22.8 | 10.7 |
| 93.8 to 96.4 | 0.7 | 2.5 | 6.4 | 12.3 | 19.3 | 9.1 |
| 96.4 to 99.0 | 0.5 | 2.0 | 4.6 | 9.7 | 14.3 | 6.9 |
| 99.0 to 101.7 | 0.5 | 2.0 | 4.6 | 8.8 | 14.6 | 6.7 |
| 101.7 to 104.3 | 0.4 | 2.3 | 5.0 | 9.9 | 15.3 | 7.3 |
| 104.3 to 106.9 | 0.4 | 1.7 | 4.0 | 7.8 | 12.7 | 5.8 |
| 106.9 to 109.5 | 0.3 | 1.5 | 3.3 | 6.5 | 9.8 | 4.7 |
| 109.5 to 112.1 | 0.1 | 0.9 | 2.0 | 4.1 | 6.3 | 3.0 |
| 112.1 to 114.7 | 0.0 | 0.1 | 0.1 | 0.1 | 0.3 | 0.1 |
| 114.7 to 117.3 | 0.1 | 0.8 | 1.8 | 3.4 | 5.0 | 2.5 |
| 117.3 to 119.9 | 0.0 | 0.0 | 0.0 | 0.0 | 0.1 | 0.0 |

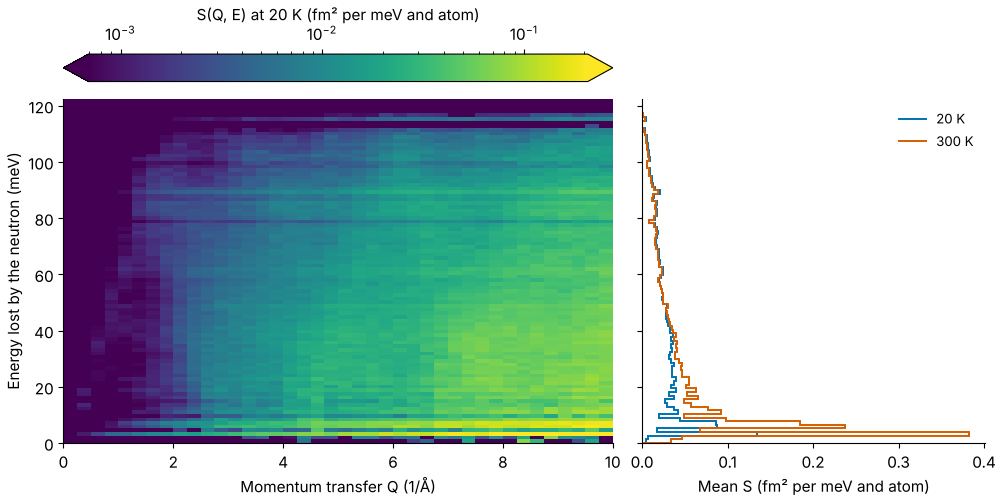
The coherent one-phonon scattering by a powder of F1 at 20 K (left, on a logarithmic scale), and its mean over Q from 2 to 10 1/Å at two temperatures (right). The speckle comes from sampling 100 vectors in each shell of Q.

These are the peaks of the mean spectrum at 20 K. A peak is a bin, 1.30 meV wide, that stands over three combined standard errors above the dip between it and any higher one. The search starts after the first bin that lies wholly above 0.1 THz, and at most the ten highest are listed.

| Energy (meV) | THz | S (fm² per meV and atom) | Standard error of S over ten batches of directions |
| --- | --- | --- | --- |
| 3.3 | 0.79 | 0.1345 | ±0.0044 |
| 5.9 | 1.42 | 0.0872 | ±0.0016 |
| 11.1 | 2.68 | 0.0416 | ±0.0009 |
| 16.3 | 3.94 | 0.0370 | ±0.0014 |
| 18.9 | 4.57 | 0.0400 | ±0.0009 |
| 22.8 | 5.51 | 0.0397 | ±0.0013 |
| 35.8 | 8.67 | 0.0360 | ±0.0004 |
| 61.9 | 14.97 | 0.0244 | ±0.0005 |
| 74.9 | 18.12 | 0.0180 | ±0.0003 |
| 89.3 | 21.59 | 0.0208 | ±0.0003 |

## Limits

The bars cover the sampling alone. Incoherent scattering, absorption, scattering by several phonons and the modes' widths are left out, as is which Q and E an instrument can reach. No separate long-range electric term is added to the phonons, so the splitting of longitudinal from transverse optical modes is missing at Γ and rough near it. Neutrons are strongly absorbed by natural Hg, and that absorption is left out.
